# Photoelasticity: EuAs3W3O18, polymorph S1

The nominal charges in EuAs3W3O18 are Eu +3, As +5, W +6 and O -2.

The modes are from r²SCAN+rVV10 with a Hubbard U of 3.07 eV on Eu, and the response to a field from HSE06, in our DFT code. The log of the vibrations tells of the spins and the U.

A strain changes the refractive indices. The photoelastic tensor p is the slope of the inverse of ε∞ against the strain.

The relaxed cell was strained in each of the six ways, in both senses, with the atoms held at their fractional places. The stress in GPa, positive in tension, and the forces in eV/Å are from r²SCAN+rVV10 with a Hubbard U of 3.07 eV on Eu on a mesh of 6×5×2 k-points. ε∞ is from HSE06 on a mesh of 3×2×1. Shears are engineering strains, and tensors are listed as xx, yy, zz, yz, xz and xy. Our DFT code returned:

```
strain xx +1%
stress 4.0747 0.8573 1.4369 0.0000 0.1067 0.0000
ε∞ 3.584994 3.741693 3.414535 0.000000 0.102910 0.000000
O1 -0.18398 0.10266 0.01393
O2 -0.09858 0.08373 -0.01332
O3 -0.16060 0.07993 -0.06324
O4 -0.04515 -0.05623 0.03520
O5 -0.01975 -0.04333 -0.01447
O6 -0.03456 -0.03935 0.03890
O7 0.46302 -0.06831 -0.28633
O8 0.30926 0.05344 0.24243
O9 0.41313 0.07267 0.16975
O10 0.34525 0.04958 -0.11856
O11 0.00495 -0.00254 0.00351
O12 -0.36704 0.02762 -0.26477
O13 0.27439 0.06766 0.10612
O14 0.00921 -0.00162 0.01798
O15 0.05028 -0.01497 0.05084
O16 0.51948 0.01172 -0.25637
O17 -0.48783 -0.02740 0.28340
O18 0.05234 -0.02039 0.02753
O19 -0.04515 0.05623 0.03520
O20 -0.03456 0.03936 0.03890
O21 -0.01975 0.04333 -0.01447
O22 -0.18398 -0.10266 0.01393
O23 -0.16060 -0.07993 -0.06324
O24 -0.09858 -0.08373 -0.01332
O25 0.46302 0.06831 -0.28633
O26 0.30926 -0.05344 0.24243
O27 0.41313 -0.07267 0.16975
O28 0.34525 -0.04959 -0.11856
O29 0.00495 0.00254 0.00351
O30 -0.36705 -0.02762 -0.26477
O31 0.27439 -0.06766 0.10612
O32 0.00921 0.00162 0.01798
O33 0.05028 0.01497 0.05084
O34 0.51948 -0.01171 -0.25637
O35 -0.48783 0.02740 0.28340
O36 0.05234 0.02039 0.02753
As1 -0.25807 -0.10230 -0.20373
As2 -0.30735 -0.10350 0.08519
As3 -0.20382 -0.14458 -0.23034
As4 -0.25806 0.10231 -0.20373
As5 -0.30734 0.10350 0.08519
As6 -0.20382 0.14458 -0.23034
Eu1 0.04397 0.01134 0.00487
Eu2 0.04397 -0.01135 0.00488
W1 -0.45282 0.00229 0.33313
W2 -0.04196 0.05335 0.47838
W3 0.17622 0.03947 -0.44002
W4 -0.45282 -0.00229 0.33314
W5 -0.04196 -0.05335 0.47838
W6 0.17622 -0.03947 -0.44002

strain xx -1%
stress -4.3671 -0.9149 -1.5772 0.0000 -0.0990 0.0000
ε∞ 3.537688 3.727900 3.414329 0.000000 0.095165 0.000000
O1 0.19105 -0.11136 -0.01250
O2 0.09898 -0.08897 0.01469
O3 0.16617 -0.08895 0.06893
O4 0.04454 0.05462 -0.03513
O5 0.02043 0.05243 0.01478
O6 0.03394 0.04020 -0.04094
O7 -0.48554 0.07392 0.30573
O8 -0.32104 -0.05501 -0.26143
O9 -0.44703 -0.07961 -0.18750
O10 -0.38762 -0.05494 0.13208
O11 -0.00415 0.00330 0.00024
O12 0.38004 -0.02695 0.28161
O13 -0.29612 -0.07285 -0.11981
O14 0.00586 0.00386 -0.01597
O15 -0.05355 0.01345 -0.04937
O16 -0.55617 -0.01416 0.28033
O17 0.51807 0.02982 -0.30764
O18 -0.05307 0.01893 -0.02656
O19 0.04454 -0.05462 -0.03513
O20 0.03395 -0.04020 -0.04094
O21 0.02043 -0.05243 0.01478
O22 0.19105 0.11135 -0.01250
O23 0.16616 0.08894 0.06893
O24 0.09898 0.08897 0.01469
O25 -0.48554 -0.07392 0.30573
O26 -0.32104 0.05502 -0.26143
O27 -0.44703 0.07961 -0.18750
O28 -0.38762 0.05494 0.13207
O29 -0.00415 -0.00330 0.00024
O30 0.38004 0.02695 0.28161
O31 -0.29612 0.07285 -0.11981
O32 0.00586 -0.00386 -0.01597
O33 -0.05355 -0.01345 -0.04937
O34 -0.55617 0.01417 0.28033
O35 0.51807 -0.02982 -0.30764
O36 -0.05307 -0.01894 -0.02657
As1 0.28522 0.10370 0.21588
As2 0.34204 0.11066 -0.09816
As3 0.22942 0.16175 0.24373
As4 0.28523 -0.10370 0.21588
As5 0.34204 -0.11065 -0.09816
As6 0.22941 -0.16175 0.24373
Eu1 -0.04458 -0.01222 -0.00192
Eu2 -0.04458 0.01221 -0.00191
W1 0.47512 0.00611 -0.36898
W2 0.04777 -0.05713 -0.50552
W3 -0.18976 -0.04175 0.47345
W4 0.47512 -0.00611 -0.36899
W5 0.04777 0.05714 -0.50551
W6 -0.18976 0.04175 0.47345

strain yy +1%
stress 0.8460 4.0902 0.7431 0.0000 0.0141 0.0000
ε∞ 3.554592 3.769617 3.406226 0.000000 0.099846 0.000000
O1 -0.13483 -0.09396 -0.02511
O2 -0.21293 -0.02841 -0.04878
O3 -0.15586 -0.09788 -0.03824
O4 -0.07078 0.08408 0.06300
O5 -0.09880 -0.01711 -0.05098
O6 -0.12468 0.19244 0.11868
O7 0.06887 0.01930 -0.04369
O8 0.03316 -0.00814 0.04528
O9 -0.02629 -0.04264 -0.04499
O10 -0.04434 0.01302 -0.01112
O11 0.03361 0.02476 0.02394
O12 -0.01716 -0.01901 -0.03318
O13 -0.03289 0.03600 -0.05236
O14 -0.03394 -0.00790 -0.01964
O15 0.02451 -0.01400 0.05982
O16 0.03885 0.01903 -0.00937
O17 -0.04831 0.01953 0.02927
O18 0.02436 -0.02705 0.05736
O19 -0.07078 -0.08408 0.06300
O20 -0.12468 -0.19244 0.11868
O21 -0.09880 0.01712 -0.05098
O22 -0.13483 0.09396 -0.02511
O23 -0.15587 0.09787 -0.03824
O24 -0.21293 0.02840 -0.04878
O25 0.06888 -0.01930 -0.04369
O26 0.03316 0.00815 0.04528
O27 -0.02628 0.04263 -0.04499
O28 -0.04434 -0.01302 -0.01112
O29 0.03361 -0.02476 0.02394
O30 -0.01716 0.01901 -0.03318
O31 -0.03289 -0.03600 -0.05237
O32 -0.03393 0.00789 -0.01964
O33 0.02450 0.01400 0.05982
O34 0.03885 -0.01902 -0.00937
O35 -0.04831 -0.01953 0.02927
O36 0.02436 0.02705 0.05737
As1 0.28021 -0.05531 -0.13126
As2 0.33473 0.17295 0.24709
As3 0.28325 0.07442 -0.17456
As4 0.28021 0.05532 -0.13127
As5 0.33473 -0.17295 0.24709
As6 0.28324 -0.07442 -0.17457
Eu1 0.01102 -0.04244 0.00109
Eu2 0.01101 0.04243 0.00109
W1 0.07037 -0.07939 0.05476
W2 -0.11180 -0.05608 -0.14765
W3 -0.09031 -0.07540 0.13064
W4 0.07037 0.07939 0.05476
W5 -0.11180 0.05607 -0.14765
W6 -0.09031 0.07541 0.13064

strain yy -1%
stress -0.9271 -4.4441 -0.8140 0.0000 -0.0146 0.0000
ε∞ 3.567084 3.702042 3.422450 0.000000 0.098066 0.000000
O1 0.14651 0.11914 0.03640
O2 0.23663 0.04004 0.05900
O3 0.16761 0.12597 0.03897
O4 0.07396 -0.11270 -0.06768
O5 0.10891 0.00976 0.05400
O6 0.13756 -0.22867 -0.13283
O7 -0.06887 -0.01989 0.04139
O8 -0.03326 0.01012 -0.04900
O9 0.02788 0.04674 0.04906
O10 0.04376 -0.01166 0.01071
O11 -0.03608 -0.02649 -0.02129
O12 0.01566 0.02077 0.03362
O13 0.03373 -0.03444 0.05456
O14 0.03628 0.01143 0.01722
O15 -0.02761 0.01089 -0.05613
O16 -0.04153 -0.02127 0.00953
O17 0.05273 -0.01983 -0.03091
O18 -0.02419 0.02403 -0.05493
O19 0.07396 0.11270 -0.06768
O20 0.13757 0.22867 -0.13283
O21 0.10891 -0.00976 0.05400
O22 0.14651 -0.11914 0.03640
O23 0.16760 -0.12598 0.03897
O24 0.23663 -0.04005 0.05900
O25 -0.06887 0.01989 0.04139
O26 -0.03326 -0.01012 -0.04900
O27 0.02788 -0.04674 0.04905
O28 0.04376 0.01166 0.01071
O29 -0.03608 0.02649 -0.02129
O30 0.01567 -0.02077 0.03363
O31 0.03372 0.03444 0.05456
O32 0.03628 -0.01143 0.01721
O33 -0.02761 -0.01088 -0.05613
O34 -0.04153 0.02128 0.00953
O35 0.05273 0.01983 -0.03091
O36 -0.02419 -0.02403 -0.05492
As1 -0.30301 0.05773 0.14038
As2 -0.35991 -0.19814 -0.26633
As3 -0.30707 -0.08224 0.18138
As4 -0.30301 -0.05773 0.14038
As5 -0.35990 0.19814 -0.26633
As6 -0.30707 0.08224 0.18138
Eu1 -0.01154 0.04428 0.00162
Eu2 -0.01155 -0.04428 0.00163
W1 -0.08322 0.10112 -0.07070
W2 0.11887 0.06123 0.17297
W3 0.09619 0.08468 -0.15100
W4 -0.08322 -0.10112 -0.07070
W5 0.11886 -0.06123 0.17296
W6 0.09620 -0.08468 -0.15099

strain zz +1%
stress 1.4498 0.7542 3.9452 0.0000 0.1990 0.0000
ε∞ 3.559664 3.738233 3.433149 0.000000 0.100742 0.000000
O1 0.00011 -0.06143 -0.01040
O2 0.00111 -0.03504 -0.03361
O3 -0.02331 -0.00562 -0.05339
O4 -0.01095 0.01899 0.05522
O5 -0.00947 0.01977 -0.02410
O6 -0.03425 -0.02569 0.11463
O7 0.20996 -0.03842 -0.19187
O8 0.23326 0.05400 0.25067
O9 0.09858 0.00825 0.01941
O10 0.04610 0.01528 -0.13696
O11 0.08215 -0.09089 -0.49831
O12 -0.22624 0.02432 -0.27301
O13 0.03413 0.02091 -0.04384
O14 0.00765 -0.00799 0.37437
O15 0.08668 -0.13138 0.69453
O16 0.12479 -0.01227 -0.01236
O17 -0.21301 -0.01539 0.19625
O18 0.11711 -0.07111 -0.27411
O19 -0.01095 -0.01899 0.05522
O20 -0.03425 0.02569 0.11463
O21 -0.00948 -0.01977 -0.02410
O22 0.00011 0.06143 -0.01040
O23 -0.02331 0.00562 -0.05339
O24 0.00111 0.03503 -0.03361
O25 0.20996 0.03842 -0.19187
O26 0.23326 -0.05400 0.25067
O27 0.09858 -0.00826 0.01941
O28 0.04611 -0.01528 -0.13696
O29 0.08215 0.09089 -0.49832
O30 -0.22624 -0.02432 -0.27301
O31 0.03413 -0.02091 -0.04384
O32 0.00765 0.00799 0.37437
O33 0.08668 0.13138 0.69453
O34 0.12479 0.01227 -0.01236
O35 -0.21301 0.01539 0.19625
O36 0.11712 0.07110 -0.27410
As1 -0.13471 0.17414 0.40404
As2 -0.11809 -0.00807 -0.31420
As3 -0.15989 0.06146 0.40649
As4 -0.13471 -0.17414 0.40405
As5 -0.11809 0.00807 -0.31420
As6 -0.15989 -0.06146 0.40649
Eu1 -0.00702 -0.04515 0.01168
Eu2 -0.00703 0.04514 0.01169
W1 -0.10794 0.16445 -0.60485
W2 -0.00856 0.01491 0.13735
W3 0.01180 0.05147 -0.19367
W4 -0.10795 -0.16445 -0.60485
W5 -0.00855 -0.01491 0.13735
W6 0.01180 -0.05147 -0.19367

strain zz -1%
stress -1.5633 -0.8028 -4.2633 0.0000 -0.2255 0.0000
ε∞ 3.562468 3.731316 3.396299 0.000000 0.097388 0.000000
O1 -0.00026 0.06139 0.01150
O2 -0.00221 0.03644 0.03578
O3 0.02263 0.00195 0.05740
O4 0.01137 -0.02083 -0.05612
O5 0.01140 -0.01078 0.02552
O6 0.03608 0.02714 -0.12006
O7 -0.21671 0.04123 0.19156
O8 -0.24602 -0.05675 -0.26024
O9 -0.09860 -0.00479 -0.01446
O10 -0.04239 -0.01451 0.14514
O11 -0.09305 0.10366 0.55375
O12 0.23726 -0.02486 0.28189
O13 -0.02845 -0.02083 0.05846
O14 -0.01699 0.01299 -0.41354
O15 -0.09992 0.14352 -0.75158
O16 -0.12618 0.01173 0.00742
O17 0.22412 0.01677 -0.20060
O18 -0.13253 0.08013 0.30754
O19 0.01137 0.02083 -0.05612
O20 0.03608 -0.02713 -0.12006
O21 0.01140 0.01077 0.02552
O22 -0.00026 -0.06140 0.01150
O23 0.02263 -0.00196 0.05740
O24 -0.00221 -0.03644 0.03578
O25 -0.21671 -0.04123 0.19156
O26 -0.24602 0.05675 -0.26024
O27 -0.09860 0.00478 -0.01446
O28 -0.04239 0.01451 0.14514
O29 -0.09306 -0.10366 0.55375
O30 0.23726 0.02486 0.28189
O31 -0.02846 0.02083 0.05846
O32 -0.01699 -0.01299 -0.41354
O33 -0.09992 -0.14352 -0.75158
O34 -0.12618 -0.01173 0.00741
O35 0.22412 -0.01676 -0.20060
O36 -0.13253 -0.08013 0.30755
As1 0.14502 -0.20075 -0.46128
As2 0.12704 0.00099 0.35381
As3 0.16826 -0.06921 -0.46411
As4 0.14502 0.20075 -0.46128
As5 0.12704 -0.00099 0.35381
As6 0.16826 0.06921 -0.46411
Eu1 0.00830 0.04894 -0.01025
Eu2 0.00829 -0.04895 -0.01024
W1 0.11174 -0.17616 0.65727
W2 0.01427 -0.01687 -0.11573
W3 -0.01416 -0.05424 0.18096
W4 0.11174 0.17615 0.65727
W5 0.01427 0.01688 -0.11573
W6 -0.01416 0.05424 0.18096

strain yz +2%
stress -0.0301 -0.0359 -0.0400 1.9058 -0.0035 0.0492
ε∞ 3.562462 3.734760 3.414744 0.026223 0.098505 0.005132
O1 -0.08014 -0.01486 -0.06218
O2 -0.07493 -0.12426 -0.08055
O3 0.14311 -0.13706 0.03377
O4 0.13038 0.23283 -0.07248
O5 -0.09661 -0.18998 -0.03009
O6 0.12763 0.35081 -0.15208
O7 0.08790 -0.08180 -0.05090
O8 0.11483 0.11566 0.09499
O9 0.05155 0.01246 -0.00397
O10 -0.02931 -0.08124 0.02883
O11 0.05038 -0.09875 -0.22828
O12 0.08524 -0.08441 0.05972
O13 0.03179 -0.03358 0.01171
O14 -0.01748 0.02452 -0.04882
O15 -0.05634 0.14720 -0.29775
O16 0.02185 -0.01303 -0.03881
O17 0.05428 0.06553 -0.01348
O18 0.03411 0.01570 -0.12443
O19 -0.12116 0.22482 0.06638
O20 -0.11447 0.33344 0.13772
O21 0.10620 -0.20339 0.03570
O22 0.08244 -0.02614 0.06410
O23 -0.13380 -0.13292 -0.02439
O24 0.07652 -0.13771 0.08529
O25 -0.08754 -0.08042 0.04641
O26 -0.11810 0.11145 -0.09913
O27 -0.04668 0.00528 0.01105
O28 0.03283 -0.08443 -0.02689
O29 -0.05942 -0.09328 0.23992
O30 -0.08723 -0.08880 -0.06149
O31 -0.02867 -0.03423 -0.01370
O32 0.01432 0.02460 0.04927
O33 0.04730 0.15762 0.29379
O34 -0.02005 -0.01331 0.03746
O35 -0.05185 0.06581 0.01430
O36 -0.03924 0.01757 0.13067
As1 -0.14965 -0.24156 0.47189
As2 0.05539 0.50326 0.04337
As3 -0.19873 -0.35228 0.13399
As4 0.14181 -0.21131 -0.48297
As5 -0.07209 0.51210 -0.04593
As6 0.19415 -0.34189 -0.14097
Eu1 -0.07763 0.00789 -0.13407
Eu2 0.07786 -0.00087 0.13641
W1 0.06201 0.05076 0.42701
W2 -0.27930 -0.18996 -0.01947
W3 0.26135 0.12317 0.14886
W4 -0.06426 0.04947 -0.42320
W5 0.28162 -0.19165 0.02163
W6 -0.26218 0.13116 -0.14812

strain yz -2%
stress -0.0301 -0.0359 -0.0400 -1.9057 -0.0035 -0.0491
ε∞ 3.562297 3.734985 3.414811 -0.026244 0.098476 0.003469
O1 0.08242 0.02616 0.06409
O2 0.07651 0.13775 0.08530
O3 -0.13378 0.13293 -0.02440
O4 -0.12118 -0.22484 0.06638
O5 0.10621 0.20338 0.03569
O6 -0.11446 -0.33349 0.13772
O7 -0.08755 0.08044 0.04642
O8 -0.11810 -0.11144 -0.09922
O9 -0.04666 -0.00539 0.01087
O10 0.03280 0.08443 -0.02694
O11 -0.05927 0.09337 0.24001
O12 -0.08733 0.08884 -0.06148
O13 -0.02866 0.03423 -0.01369
O14 0.01434 -0.02460 0.04926
O15 0.04721 -0.15769 0.29392
O16 -0.02006 0.01331 0.03747
O17 -0.05183 -0.06580 0.01427
O18 -0.03926 -0.01758 0.13063
O19 0.13040 -0.23286 -0.07248
O20 0.12762 -0.35085 -0.15207
O21 -0.09661 0.18997 -0.03008
O22 -0.08012 0.01488 -0.06218
O23 0.14309 0.13706 0.03377
O24 -0.07492 0.12430 -0.08056
O25 0.08789 0.08181 -0.05090
O26 0.11479 -0.11563 0.09504
O27 0.05158 -0.01257 -0.00377
O28 -0.02929 0.08125 0.02891
O29 0.05027 0.09882 -0.22841
O30 0.08532 0.08445 0.05972
O31 0.03177 0.03358 0.01168
O32 -0.01749 -0.02451 -0.04880
O33 -0.05625 -0.14728 -0.29790
O34 0.02187 0.01304 -0.03882
O35 0.05426 -0.06552 -0.01344
O36 0.03414 -0.01570 -0.12437
As1 0.14183 0.21128 -0.48315
As2 -0.07212 -0.51210 -0.04591
As3 0.19431 0.34191 -0.14087
As4 -0.14969 0.24155 0.47205
As5 0.05544 -0.50326 0.04335
As6 -0.19892 0.35230 0.13388
Eu1 0.07779 0.00089 0.13650
Eu2 -0.07755 -0.00788 -0.13415
W1 -0.06428 -0.04944 -0.42328
W2 0.28169 0.19164 0.02172
W3 -0.26215 -0.13118 -0.14809
W4 0.06203 -0.05075 0.42710
W5 -0.27935 0.18996 -0.01957
W6 0.26133 -0.12318 0.14884

strain xz +2%
stress 0.0707 -0.0003 0.3386 0.0000 2.9860 0.0000
ε∞ 3.576760 3.742617 3.423468 0.000000 0.120296 0.000000
O1 0.06122 -0.08491 -0.06614
O2 -0.02487 -0.14136 -0.04350
O3 -0.15171 0.09011 -0.08493
O4 0.09101 0.11609 -0.09158
O5 -0.05682 -0.07159 -0.05973
O6 0.12783 0.18111 -0.10331
O7 -0.59773 0.07607 0.37411
O8 0.50349 0.09115 0.36206
O9 0.36158 0.05464 0.17988
O10 -0.30428 -0.05824 0.17048
O11 -0.02165 0.05866 0.14692
O12 -0.51530 0.04827 -0.39118
O13 0.22160 0.07076 0.05460
O14 0.14744 0.00376 0.08243
O15 0.04695 -0.05856 0.24446
O16 -0.42337 -0.01280 0.20259
O17 0.65488 0.04870 -0.41803
O18 0.00248 0.03024 0.27482
O19 0.09101 -0.11609 -0.09158
O20 0.12783 -0.18111 -0.10331
O21 -0.05683 0.07160 -0.05973
O22 0.06122 0.08490 -0.06614
O23 -0.15172 -0.09011 -0.08494
O24 -0.02488 0.14136 -0.04351
O25 -0.59772 -0.07607 0.37411
O26 0.50349 -0.09115 0.36207
O27 0.36158 -0.05465 0.17988
O28 -0.30428 0.05824 0.17048
O29 -0.02166 -0.05866 0.14692
O30 -0.51530 -0.04827 -0.39118
O31 0.22159 -0.07076 0.05460
O32 0.14744 -0.00376 0.08243
O33 0.04695 0.05856 0.24446
O34 -0.42337 0.01281 0.20259
O35 0.65488 -0.04869 -0.41803
O36 0.00249 -0.03025 0.27482
As1 -0.41429 -0.18569 -0.17411
As2 0.29966 0.01280 -0.17683
As3 -0.48508 -0.16812 -0.18710
As4 -0.41429 0.18569 -0.17411
As5 0.29966 -0.01280 -0.17683
As6 -0.48507 0.16812 -0.18709
Eu1 0.02263 0.00196 0.05458
Eu2 0.02262 -0.00197 0.05459
W1 0.56984 0.11890 -0.45599
W2 0.96785 -0.19066 -0.03783
W3 -1.08335 0.22259 0.14338
W4 0.56984 -0.11890 -0.45599
W5 0.96785 0.19065 -0.03783
W6 -1.08334 -0.22259 0.14338

strain xz -2%
stress -0.3405 -0.0571 -0.5099 0.0000 -2.9983 0.0000
ε∞ 3.547173 3.728141 3.407059 0.000000 0.077412 0.000000
O1 -0.06073 0.08366 0.06595
O2 0.02104 0.14132 0.04276
O3 0.15840 -0.10330 0.09477
O4 -0.09268 -0.11664 0.08895
O5 0.05766 0.08354 0.06311
O6 -0.12692 -0.17657 0.09798
O7 0.54317 -0.06487 -0.34798
O8 -0.55385 -0.10211 -0.40240
O9 -0.39471 -0.05831 -0.18800
O10 0.29675 0.05658 -0.15659
O11 0.02179 -0.05941 -0.14434
O12 0.56892 -0.05387 0.43182
O13 -0.25255 -0.07716 -0.05184
O14 -0.15010 -0.00156 -0.08649
O15 -0.04662 0.05504 -0.23913
O16 0.39491 0.01206 -0.20173
O17 -0.59197 -0.04227 0.38753
O18 -0.00477 -0.03059 -0.28630
O19 -0.09268 0.11664 0.08895
O20 -0.12692 0.17657 0.09798
O21 0.05766 -0.08354 0.06311
O22 -0.06074 -0.08366 0.06595
O23 0.15840 0.10329 0.09477
O24 0.02104 -0.14132 0.04275
O25 0.54317 0.06487 -0.34798
O26 -0.55385 0.10212 -0.40241
O27 -0.39471 0.05830 -0.18800
O28 0.29675 -0.05658 -0.15659
O29 0.02179 0.05941 -0.14434
O30 0.56892 0.05387 0.43181
O31 -0.25255 0.07716 -0.05184
O32 -0.15011 0.00156 -0.08649
O33 -0.04662 -0.05505 -0.23913
O34 0.39491 -0.01206 -0.20173
O35 -0.59197 0.04227 0.38753
O36 -0.00477 0.03058 -0.28629
As1 0.44900 0.17916 0.19495
As2 -0.27527 -0.00969 0.17870
As3 0.52702 0.17769 0.19666
As4 0.44900 -0.17916 0.19495
As5 -0.27527 0.00969 0.17870
As6 0.52701 -0.17769 0.19666
Eu1 -0.02767 0.00434 -0.05579
Eu2 -0.02768 -0.00435 -0.05578
W1 -0.54582 -0.10783 0.42329
W2 -0.98100 0.18651 0.00591
W3 1.06606 -0.22905 -0.11178
W4 -0.54583 0.10782 0.42329
W5 -0.98100 -0.18651 0.00591
W6 1.06605 0.22904 -0.11178

strain xy +2%
stress -0.0465 -0.0602 -0.0320 0.0490 -0.0001 2.1948
ε∞ 3.561553 3.735716 3.414791 -0.000644 0.098961 0.036106
O1 0.23344 -0.36246 -0.09836
O2 0.18145 -0.36374 -0.05078
O3 0.20902 -0.39590 0.16102
O4 -0.07138 -0.09312 0.10129
O5 -0.10357 -0.15197 -0.06713
O6 -0.08214 -0.14600 0.09872
O7 -0.11483 0.13635 0.09339
O8 0.10786 0.11257 0.10351
O9 0.16114 0.06462 0.06133
O10 0.10048 0.03961 -0.06439
O11 0.00122 0.07556 0.06239
O12 0.05972 -0.05008 0.08045
O13 0.12886 0.04413 0.05408
O14 -0.02095 -0.01308 -0.00023
O15 -0.00232 0.06752 -0.05586
O16 0.02597 0.09804 0.00079
O17 -0.07083 -0.08710 0.05561
O18 -0.03276 0.05679 0.05145
O19 0.08305 -0.10630 -0.11077
O20 0.09183 -0.15856 -0.11101
O21 0.11470 -0.17925 0.07601
O22 -0.19888 -0.33021 0.09195
O23 -0.18402 -0.37115 -0.14136
O24 -0.15925 -0.33259 0.04778
O25 0.11848 0.14378 -0.09371
O26 -0.10301 0.10342 -0.10999
O27 -0.16918 0.06155 -0.06139
O28 -0.10822 0.03686 0.06334
O29 -0.00091 0.07585 -0.05836
O30 -0.06840 -0.05999 -0.08090
O31 -0.14018 0.04469 -0.05803
O32 0.02685 -0.01402 -0.00071
O33 0.00218 0.07255 0.06053
O34 -0.02715 0.09986 -0.00146
O35 0.06924 -0.08028 -0.05579
O36 0.03974 0.05844 -0.04662
As1 -0.18748 0.43429 -0.13466
As2 -0.23129 0.58928 0.01744
As3 -0.33843 0.52043 -0.19934
As4 0.16787 0.41869 0.14405
As5 0.20233 0.58621 -0.04735
As6 0.30662 0.50457 0.21431
Eu1 0.02401 0.03346 -0.06887
Eu2 -0.02708 0.03292 0.07074
W1 -0.00141 -0.11957 0.07040
W2 0.04128 -0.21517 -0.27187
W3 0.05854 -0.27332 0.25066
W4 -0.01009 -0.12159 -0.06934
W5 -0.04174 -0.21344 0.27574
W6 -0.06038 -0.27317 -0.24867

strain xy -2%
stress -0.0465 -0.0602 -0.0320 -0.0490 -0.0001 -2.1948
ε∞ 3.561943 3.735622 3.414795 0.001164 0.098954 -0.028100
O1 -0.19888 0.33020 0.09195
O2 -0.15925 0.33258 0.04778
O3 -0.18402 0.37114 -0.14137
O4 0.08305 0.10630 -0.11077
O5 0.11470 0.17925 0.07601
O6 0.09183 0.15856 -0.11100
O7 0.11847 -0.14378 -0.09371
O8 -0.10302 -0.10342 -0.10998
O9 -0.16918 -0.06156 -0.06139
O10 -0.10822 -0.03686 0.06334
O11 -0.00091 -0.07585 -0.05835
O12 -0.06840 0.05998 -0.08090
O13 -0.14018 -0.04469 -0.05803
O14 0.02686 0.01402 -0.00071
O15 0.00218 -0.07256 0.06054
O16 -0.02716 -0.09985 -0.00146
O17 0.06925 0.08028 -0.05580
O18 0.03974 -0.05845 -0.04662
O19 -0.07137 0.09312 0.10129
O20 -0.08214 0.14600 0.09872
O21 -0.10357 0.15197 -0.06713
O22 0.23344 0.36246 -0.09836
O23 0.20902 0.39589 0.16102
O24 0.18145 0.36374 -0.05078
O25 -0.11483 -0.13635 0.09339
O26 0.10786 -0.11257 0.10351
O27 0.16114 -0.06462 0.06133
O28 0.10048 -0.03961 -0.06439
O29 0.00122 -0.07556 0.06239
O30 0.05972 0.05008 0.08045
O31 0.12886 -0.04413 0.05408
O32 -0.02095 0.01308 -0.00023
O33 -0.00232 -0.06752 -0.05586
O34 0.02597 -0.09804 0.00079
O35 -0.07083 0.08711 0.05561
O36 -0.03275 -0.05679 0.05145
As1 0.16787 -0.41869 0.14405
As2 0.20233 -0.58620 -0.04735
As3 0.30662 -0.50457 0.21431
As4 -0.18748 -0.43429 -0.13466
As5 -0.23129 -0.58928 0.01744
As6 -0.33843 -0.52043 -0.19934
Eu1 -0.02706 -0.03291 0.07074
Eu2 0.02401 -0.03348 -0.06886
W1 -0.01009 0.12159 -0.06934
W2 -0.04174 0.21344 0.27574
W3 -0.06038 0.27317 -0.24867
W4 -0.00141 0.11956 0.07040
W5 0.04128 0.21518 -0.27187
W6 0.05853 0.27332 0.25066
```

For the strain xx, ε∞ xx has the slope (3.584994 − 3.537688)/0.02 = 2.3653. The slope of the inverse is −ε∞⁻¹ (slope) ε∞⁻¹. Here and for the indices, ε∞ is the unstrained one of the permittivity's run, from a mesh of 4×3×2, whose xx, yy, zz, yz, xz and xy are 3.5840, 3.7471, 3.4256, 0.0000, 0.0950, 0.0000. With the light's pairs xx, yy, zz, yz, xz and xy as rows and the strains as columns, and averaged over the symmetry, p with the atoms held is:

```
-0.183   0.049   0.012   0.000  -0.053   0.000
-0.049  -0.241  -0.025   0.000  -0.026   0.000
 0.001   0.070  -0.156   0.000  -0.030   0.000
 0.000   0.000   0.000  -0.102   0.000   0.007
-0.026  -0.010  -0.010   0.000  -0.085   0.000
 0.000   0.000   0.000   0.000   0.000  -0.120
```

The strain's forces shift the atoms by the inverse of the force constants times those forces, and the Raman tensors turn the shifts into a further change of ε∞, 4π/V times their product. That adds:

```
 0.373   0.087   0.138   0.000  -0.004   0.000
 0.249   0.221   0.184   0.000  -0.015   0.000
 0.186   0.062   0.358   0.000   0.012   0.000
 0.000   0.000   0.000   0.077   0.000  -0.010
-0.048  -0.020  -0.023   0.000   0.123   0.000
 0.000   0.000   0.000  -0.009   0.000   0.067
```

So the whole tensor is:

```
 0.190   0.136   0.150   0.000  -0.057   0.000
 0.200  -0.020   0.159   0.000  -0.040   0.000
 0.186   0.132   0.202   0.000  -0.018   0.000
 0.000   0.000   0.000  -0.025   0.000  -0.003
-0.075  -0.030  -0.033   0.000   0.038   0.000
 0.000   0.000   0.000  -0.010   0.000  -0.053
```

The strain yy was repeated from a mesh of 4×3×2, which returned these values of ε∞ for its two senses:

```
3.578085 3.782699 3.417823 0.000000 0.095913 0.000000
3.590493 3.714399 3.434005 0.000000 0.094194 0.000000
```

Its largest entry is p₃₃ = 0.202. The entries with the atoms held miss the crystal's symmetry by up to 0.0008, the tests of the frequencies move the ions' part by up to 0.0002, and an error of 2% in every Raman tensor, half of the largest change that the finer mesh made in a tensor's square, by up to 0.0081. That repeat moves its column by up to 0.0026. In quadrature, and rounded up, that is ±0.009. The cutoff and the size of the strains weren't tested.

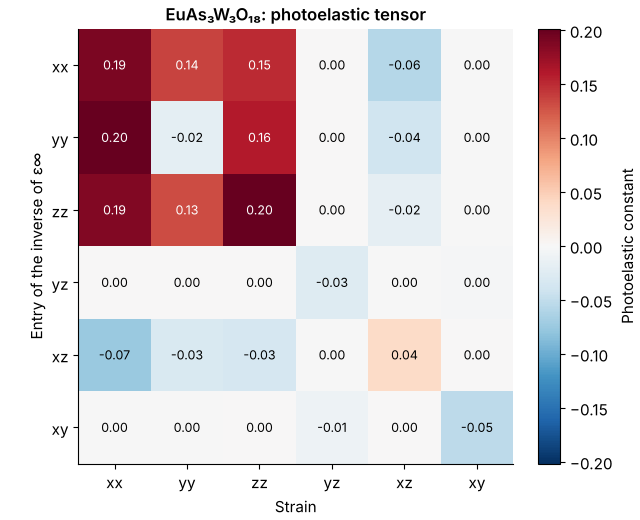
The photoelastic constants of polymorph S1 of EuAs3W3O18, with the atoms free: the change of each entry of the inverse of ε∞ for each strain.

The same stresses and forces give the elastic constants in GPa, with the atoms free:

```
146.0   38.5   47.0    0.0   19.8    0.0
 38.5  214.9   39.9    0.0    5.1    0.0
 47.0   39.9  143.0    0.0    7.8    0.0
  0.0    0.0    0.0   35.2    0.0    3.6
 19.8    5.1    7.8    0.0   38.4    0.0
  0.0    0.0    0.0    3.6    0.0   49.7
```

Their inverse gives the strains for a pressure of 1 GPa as -0.5091, -0.2962, -0.4711, 0.0000, 0.3976, 0.0000%. Through p, ε∞ then changes by 0.02906, 0.02627 and 0.02722 along x, y and z, and over 2n that is 0.00768, 0.00679 and 0.00735 in the index for each GPa.

Sound bends light in proportion to n⁶p²/ρv³. The density ρ is 6145 kg/m³, and the speed v of a compression along each axis, taken as √(C/ρ) with that axis's own constant, is 4874, 5914 and 4825 m/s. With the light's polarisation as rows and the sound's direction as columns, the figures in 10⁻¹⁵ s³/kg are:

```
2.33  0.67  1.50
2.96  0.02  1.94
1.96  0.55  2.37
```

That leaves out the coupling to shear waves along an axis of low symmetry.

The error bars are numerical, and rounded up. They leave out the functional's own error, which is usually the larger, and all effects of temperature.

```
Our DFT code, r²SCAN+rVV10+U with spin, the stress and forces of a strained cell: 50 atoms (Cc at rest), 6×5×2 k-points, 500 eV, 85 s (median of 12 runs) on one NVIDIA GB200 GPU
Our DFT code, HSE06 with spin, ε∞ of a strained cell: 50 atoms (Cc at rest), 3×2×1 k-points, 500 eV, 7.0 min (median of 12 runs) on one NVIDIA GB200 GPU
Our DFT code, HSE06 with spin, ε∞ of a strained cell, from a finer mesh: 50 atoms (Cc at rest), 4×3×2 k-points, 500 eV, 21.1 min (median of 2 runs) on one NVIDIA GB200 GPU
```
